# Polymorphs under pressure: Cs16ScGaFeCoH28, polymorph F2

DFT here is VASP in r²SCAN+rVV10.

The nominal charges in Cs16ScGaFeCoH28 are Cs +1, Sc +3, Ga +3, Fe +3, Co +3 and H -1.

## The polymorphs of Cs16ScGaFeCoH28 under pressure

Pressure favours the denser polymorph, since its free energy rises at a rate equal to its volume. All are counted from F2, which has the lowest free energy at 300 K among those calculated in DFT, though it need not have the lowest static energy. To first order, one that lies ΔF above it and differs in volume by ΔV overtakes it at P = −ΔF/ΔV, where one GPa times one Å³ is 6.2415 meV. The static energy ΔE gives a second estimate, without vibrations or the orderings' entropy.

No new runs are needed for this. A static energy is that of the polymorph's lowest state, as it was relaxed for the ranking in r²SCAN+rVV10 without a U and with spins started parallel, with no spin–orbit coupling, and a volume is the mean over its states by their shares at 300 K. The free energies are those of the polymorphs' ranking, which adds the learned potential's harmonic vibrations and the orderings' entropy to DFT's energies. A relaxation settles a volume only roughly, so a ΔV within a chosen 0.5%, here 0.117 Å³/atom, is taken to leave the crossing unresolved.

| polymorph | volume (Å³/atom) | ΔV (Å³/atom) | ΔF at 300 K (meV/atom) | static ΔE (meV/atom) | crossing at 300 K (GPa) | static crossing (GPa) |
| --- | --- | --- | --- | --- | --- | --- |
| F2 | 23.432 | 0.000 | 0.00 | 0.00 | — | — |
| F1 | 22.516 | -0.916 | +1.81 | -1.19 | 0.32 | already lower |
| F3 | 22.174 | -1.258 | +4.17 | +2.75 | 0.53 | 0.35 |
| S47 | 22.657 | -0.775 | +4.59 | +2.48 | 0.95 | 0.51 |
| S57 | 22.785 | -0.647 | +5.10 | +2.28 | 1.26 | 0.56 |
| S217 | 21.811 | -1.621 | +5.30 | +3.86 | 0.52 | 0.38 |
| S34 | 23.166 | -0.266 | +6.20 | +4.93 | above 2.1 | above 2.1 |
| S67 | 23.215 | -0.217 | +6.83 | +5.73 | above 2.1 | above 2.1 |
| S29 | 23.230 | -0.202 | +6.85 | +5.33 | above 2.1 | above 2.1 |
| S199 | 23.168 | -0.264 | +7.20 | +8.73 | above 2.1 | above 2.1 |
| S583 | 22.865 | -0.567 | +7.46 | +12.64 | 2.11 | above 2.1 |
| S558 | 22.867 | -0.565 | +7.67 | +12.55 | above 2.1 | above 2.1 |
| S46 | 22.934 | -0.498 | +9.48 | +6.67 | above 2.1 | above 2.1 |
| S733 | 22.724 | -0.708 | +10.03 | +15.68 | above 2.1 | above 2.1 |
| S284 | 21.564 | -1.868 | +10.13 | +5.72 | 0.87 | 0.49 |
| S508 | 21.427 | -2.005 | +11.01 | +9.49 | 0.88 | 0.76 |
| S1347 | 23.069 | -0.363 | +33.78 | +31.35 | above 2.1 | above 2.1 |

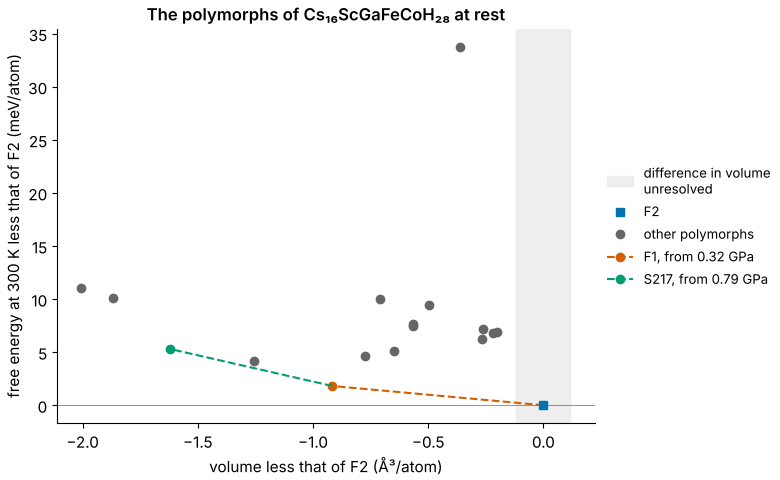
Each polymorph's free energy at 300 K against its static volume, both counted from those of F2. Pressure favours the points to the left. A dashed line leads to each polymorph that takes over, and its steepness is proportional to the pressure at which it does.

First order neglects that two polymorphs may compress differently, so it holds only at a pressure that is small beside the bulk modulus. That of F2's main ordering, as Reuss's bound from its elastic tensor, is 10.6 GPa, and the order is followed to a fifth of it, 2.1 GPa. At 300 K, F1 takes over from F2 at 1.81/(0.916 × 6.2415) = 0.32 GPa. Moving their difference in volume by 0.117 either way makes that 0.28 to 0.36 GPa, and each meV per atom of error in their free energies moves it by 0.17 GPa. At 300 K, S217 takes over from F1 at 3.49/(0.705 × 6.2415) = 0.79 GPa. Moving their difference in volume by 0.117 either way makes that 0.68 to 0.95 GPa, and each meV per atom of error in their free energies moves it by 0.23 GPa. Allowing for a volume that is up to 0.117 Å³/atom smaller than calculated, S508 might overtake S217 below 2.1 GPa.

### How far to trust it

The thermal terms are the learned potential's and harmonic, which is poor for a polymorph with soft modes, and nothing here measures their error. The volumes are static ones at rest, so thermal expansion is left out. Only polymorphs that were calculated in DFT are compared, so a denser one that is high at rest would be missed, and so would decomposition into other compounds. The first-order comparison has no U, whose effect on that order wasn't calculated.
